# The electronic properties of each polymorph of CsNa5O3

The nominal charges in CsNa5O3 are Cs +1, Na +1 and O -2. A search with a learned interatomic potential found its low states, of which a few were chosen to stand for the rest. The states were relaxed in DFT (VASP 6.6.1, r²SCAN+rVV10, PAW, a cutoff of 600 eV, no spin-orbit coupling and no U), keeping their symmetry. They were picked by the potential's energies, as the lowest states of the close polymorphs and of some unlike ones, so some low states are left out. The relaxations used a coarser k-mesh than the final energies and bands. A structure is given by its space group, its conventional cell in Å and degrees, and one atom of each site, with its Wyckoff position and fractional coordinates. Wave vectors and meshes refer to the primitive cell that was calculated, which isn't always the one printed. An atom's neighbours are those within 1.2 times the distance of its nearest, with each distance scaled by the two atoms' covalent radii, and any within the sum of those radii.

## Each polymorph's properties

The polymorphs' properties are for static structures, with no thermal expansion and no shift of the gap by vibrations.

Polymorph S1, which is taken as one ordered structure:
volume: 15.85 Å³/atom
r²SCAN+rVV10 gap: 2.481 eV
r²SCAN+rVV10 direct gap: 2.481 eV
gap in the hybrid: 4.863 eV
mean inverse hole mass: 0.42 per electron mass
mean inverse electron mass: 2.52 per electron mass

Polymorph S5, which is taken as one ordered structure, from its state S13:
volume: 16.47 Å³/atom
r²SCAN+rVV10 gap: 2.009 eV
r²SCAN+rVV10 direct gap: 2.017 eV
gap in the hybrid: 4.010 eV
mean inverse hole mass: 0.17 per electron mass
mean inverse electron mass: 1.64 per electron mass

Polymorph S3 at 100 K, from its state S2 alone, its lowest in free energy:
volume: 16.51 Å³/atom
r²SCAN+rVV10 gap: 1.950 eV
r²SCAN+rVV10 direct gap: 1.959 eV
gap in the hybrid: 3.947 eV
mean inverse hole mass: 0.16 per electron mass
mean inverse electron mass: 1.55 per electron mass

Polymorph S3 at 200 K, from its state S3 alone, its lowest in free energy:
volume: 16.54 Å³/atom
r²SCAN+rVV10 gap: 1.896 eV
r²SCAN+rVV10 direct gap: 1.903 eV
gap in the hybrid: 3.886 eV
mean inverse hole mass: 0.16 per electron mass
mean inverse electron mass: 1.52 per electron mass

Polymorph S3 at 300 K, from its state S3 alone, its lowest in free energy:
volume: 16.54 Å³/atom
r²SCAN+rVV10 gap: 1.896 eV
r²SCAN+rVV10 direct gap: 1.903 eV
gap in the hybrid: 3.886 eV
mean inverse hole mass: 0.16 per electron mass
mean inverse electron mass: 1.52 per electron mass

Polymorph S3 at 450 K, from its state S3 alone, its lowest in free energy:
volume: 16.54 Å³/atom
r²SCAN+rVV10 gap: 1.896 eV
r²SCAN+rVV10 direct gap: 1.903 eV
gap in the hybrid: 3.886 eV
mean inverse hole mass: 0.16 per electron mass
mean inverse electron mass: 1.52 per electron mass

Polymorph S3 at 600 K, from its state S3 alone, its lowest in free energy:
volume: 16.54 Å³/atom
r²SCAN+rVV10 gap: 1.896 eV
r²SCAN+rVV10 direct gap: 1.903 eV
gap in the hybrid: 3.886 eV
mean inverse hole mass: 0.16 per electron mass
mean inverse electron mass: 1.52 per electron mass

Polymorph S3 at 750 K, from its state S3 alone, its lowest in free energy:
volume: 16.54 Å³/atom
r²SCAN+rVV10 gap: 1.896 eV
r²SCAN+rVV10 direct gap: 1.903 eV
gap in the hybrid: 3.886 eV
mean inverse hole mass: 0.16 per electron mass
mean inverse electron mass: 1.52 per electron mass

Polymorph S3 at 900 K, from its state S3 alone, its lowest in free energy:
volume: 16.54 Å³/atom
r²SCAN+rVV10 gap: 1.896 eV
r²SCAN+rVV10 direct gap: 1.903 eV
gap in the hybrid: 3.886 eV
mean inverse hole mass: 0.16 per electron mass
mean inverse electron mass: 1.52 per electron mass

Polymorph S3 at 1050 K, from its state S3 alone, its lowest in free energy:
volume: 16.54 Å³/atom
r²SCAN+rVV10 gap: 1.896 eV
r²SCAN+rVV10 direct gap: 1.903 eV
gap in the hybrid: 3.886 eV
mean inverse hole mass: 0.16 per electron mass
mean inverse electron mass: 1.52 per electron mass

Polymorph S3 at 1200 K, from its state S3 alone, its lowest in free energy:
volume: 16.54 Å³/atom
r²SCAN+rVV10 gap: 1.896 eV
r²SCAN+rVV10 direct gap: 1.903 eV
gap in the hybrid: 3.886 eV
mean inverse hole mass: 0.16 per electron mass
mean inverse electron mass: 1.52 per electron mass

Polymorph S3 at 1500 K, from its state S3 alone, its lowest in free energy:
volume: 16.54 Å³/atom
r²SCAN+rVV10 gap: 1.896 eV
r²SCAN+rVV10 direct gap: 1.903 eV
gap in the hybrid: 3.886 eV
mean inverse hole mass: 0.16 per electron mass
mean inverse electron mass: 1.52 per electron mass

Polymorph S3 at 1800 K, from its state S3 alone, its lowest in free energy:
volume: 16.54 Å³/atom
r²SCAN+rVV10 gap: 1.896 eV
r²SCAN+rVV10 direct gap: 1.903 eV
gap in the hybrid: 3.886 eV
mean inverse hole mass: 0.16 per electron mass
mean inverse electron mass: 1.52 per electron mass

Polymorph S30, which is taken as one ordered structure:
volume: 16.65 Å³/atom
r²SCAN+rVV10 gap: 1.907 eV
r²SCAN+rVV10 direct gap: 1.987 eV
gap in the hybrid: 3.936 eV
mean inverse hole mass: 0.13 per electron mass
mean inverse electron mass: 1.48 per electron mass

Polymorph S31, which is taken as one ordered structure:
volume: 16.69 Å³/atom
r²SCAN+rVV10 gap: 1.910 eV
r²SCAN+rVV10 direct gap: 1.950 eV
gap in the hybrid: 3.921 eV
mean inverse hole mass: 0.10 per electron mass
mean inverse electron mass: 1.47 per electron mass

Polymorph S98, which is taken as one ordered structure:
volume: 17.04 Å³/atom
r²SCAN+rVV10 gap: 1.979 eV
r²SCAN+rVV10 direct gap: 2.114 eV
gap in the hybrid: 4.141 eV
mean inverse hole mass: 0.13 per electron mass
mean inverse electron mass: 2.11 per electron mass

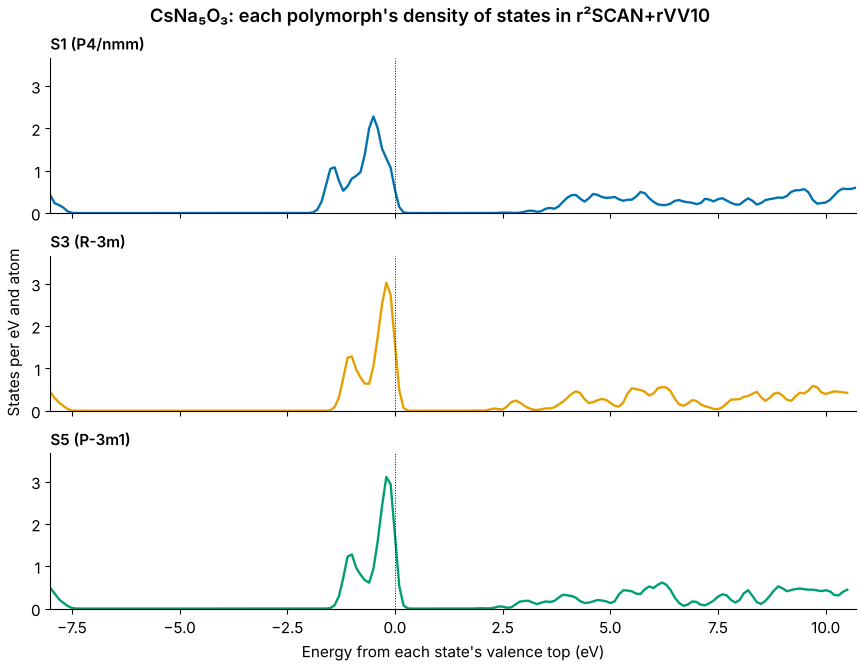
The density of states of S1, S3 and S5, the lowest 3 polymorphs in the potential at 300 K that have DFT. Each state's valence top is put at 0, and each is smeared by 0.1 eV.
